# The vibrations of Li2Cr2AsBr5

The nominal charges in Li2Cr2AsBr5 are Li +1, Cr +3, As -3 and Br -1. These are the harmonic vibrations of its low states, in a learned interatomic potential.

## S1, at 0.0 meV/atom

Harmonic phonons, in a supercell of 80 atoms: the mean frequency is 4.54 THz and the highest 11.46 THz.
At Γ, in THz: 0.00 0.00 0.00 0.46 0.62 0.93 0.97 1.17 1.31 1.41 1.49 1.56 1.71 1.89 2.05 2.13 2.14 2.29 2.46 2.47 2.49 2.52 2.65 2.97 3.34 3.39 3.56 3.74 3.77 3.80 3.93 3.94 4.14 4.16 4.30 4.45 4.93 5.02 5.13 5.56 5.57 5.65 5.90 5.93 6.03 6.54 7.44 7.56 7.74 7.81 7.83 7.84 7.90 7.95 8.07 8.21 8.56 8.65 11.45 11.46
At the few wave vectors tested for instability, no mode lies below 0.3i THz.
The zero-point energy is 28.2 meV/atom. The vibrational free energy is -36.2 meV/atom at 300 K and -370.2 at 900 K, with entropies of 4.57 and 7.79 k per atom.

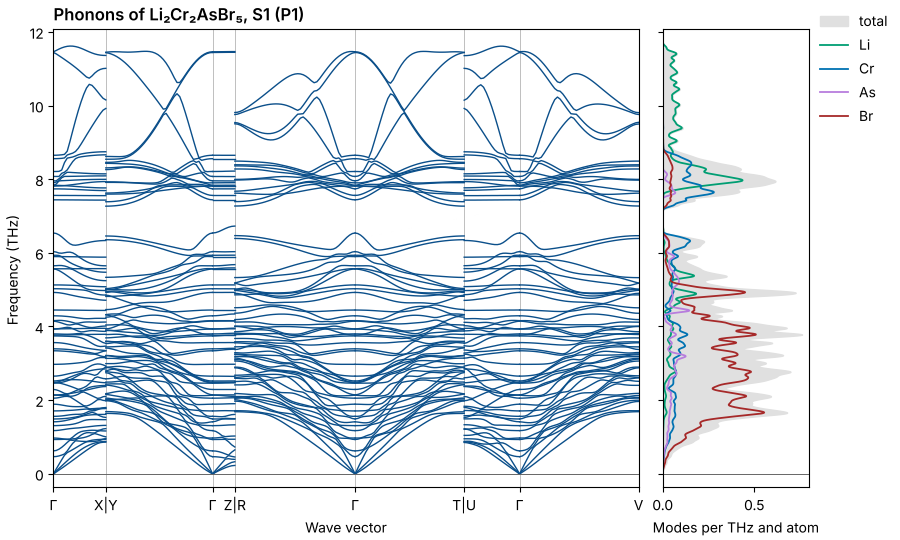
The phonon dispersion of S1, the lowest state, and its density of states by element, from finite displacements in a supercell of 960 atoms in the learned potential, with no splitting of longitudinal and transverse optical modes at Γ. No branch is imaginary. The top tenth of the frequency range, which ends near 11.6 THz, is 97% Li by kinetic energy, and the lowest 15% of the modes are 73% Br and 15% Cr.

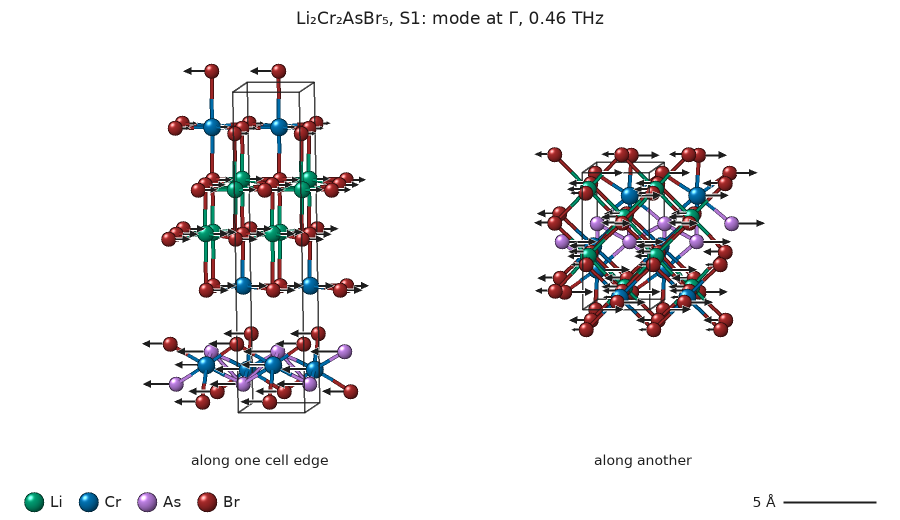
The lowest optical mode at Γ, in S1: 0.46 THz (15 cm⁻¹). By kinetic energy it is 50% Br, 29% As and 20% Cr. The arrows give the atoms' displacements, much enlarged and seen along two edges of the cell. Those under 15% of the largest are left out.

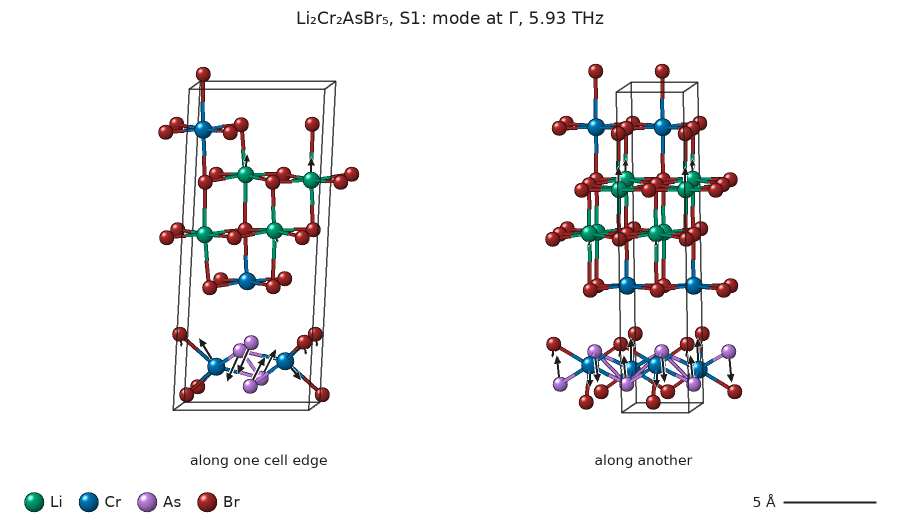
The mode at Γ in which As carries most of the motion, in S1: 5.93 THz (198 cm⁻¹). By kinetic energy it is 66% As and 29% Cr. The arrows give the atoms' displacements, much enlarged and seen along two edges of the cell. Those under 15% of the largest are left out.

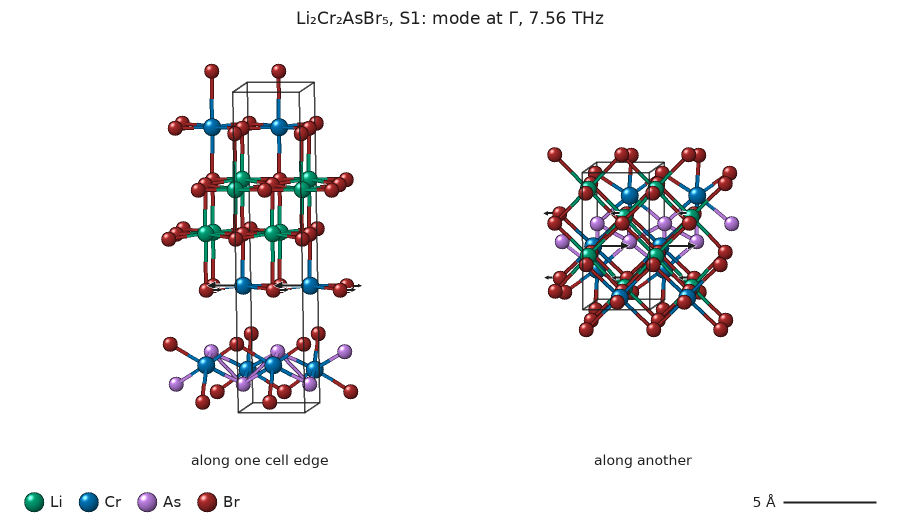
The mode at Γ in which Cr carries most of the motion, in S1: 7.56 THz (252 cm⁻¹). By kinetic energy it is 74% Cr and 25% Br. The arrows give the atoms' displacements, much enlarged and seen along two edges of the cell. Those under 15% of the largest are left out.

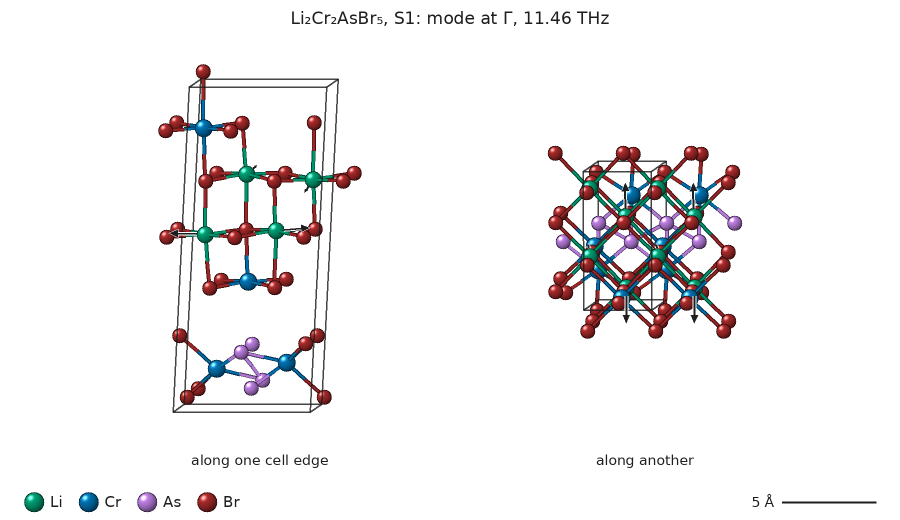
The highest mode at Γ, in S1: 11.46 THz (382 cm⁻¹). By kinetic energy it is 99% Li. The arrows give the atoms' displacements, much enlarged and seen along two edges of the cell. Those under 15% of the largest are left out.

## S2, at +0.2 meV/atom

Harmonic phonons, in a supercell of 60 atoms: the mean frequency is 4.49 THz and the highest 10.52 THz.
At Γ, in THz: 0.00 0.00 0.00 0.74 0.86 1.13 1.24 1.25 1.43 1.49 1.68 1.77 1.86 1.94 2.00 2.15 2.18 2.36 2.37 2.40 2.77 2.82 3.10 3.18 3.25 3.27 3.34 3.40 3.53 3.68 3.72 3.87 4.03 4.33 4.72 4.80 4.90 5.06 5.42 5.46 5.46 5.57 5.99 6.08 6.26 6.27 6.37 6.49 7.40 7.43 7.46 7.48 7.49 8.34 8.49 8.52 8.75 8.87 9.81 10.37
At the few wave vectors tested for instability, no mode lies below 0.3i THz.
The zero-point energy is 27.8 meV/atom. The vibrational free energy is -36.0 meV/atom at 300 K and -369.3 at 900 K, with entropies of 4.56 and 7.78 k per atom.

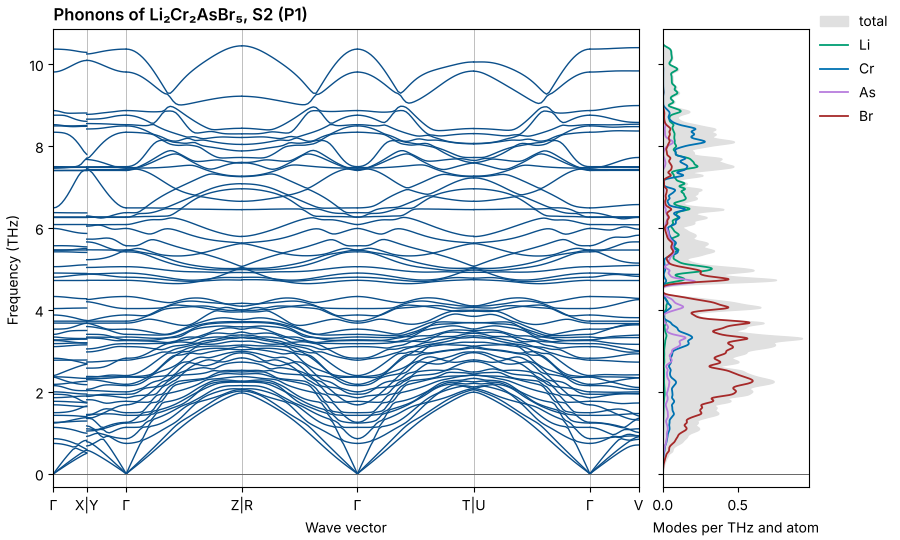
The phonon dispersion of S2, at +0.2 meV/atom, and its density of states by element, from finite displacements in a supercell of 480 atoms in the learned potential, with no splitting of longitudinal and transverse optical modes at Γ. No branch is imaginary. The top tenth of the frequency range, which ends near 10.4 THz, is 94% Li by kinetic energy, and the lowest 15% of the modes are 72% Br and 17% Cr.

## S4, at +0.2 meV/atom

Harmonic phonons, in a supercell of 80 atoms: the mean frequency is 4.55 THz and the highest 10.50 THz.
At Γ, in THz: 0.00 0.00 0.00 0.71 0.95 0.96 0.98 1.07 1.46 1.47 1.49 1.55 1.59 1.81 1.93 2.13 2.29 2.30 2.34 2.45 2.50 2.76 2.96 3.24 3.26 3.39 3.48 3.54 3.54 3.84 3.93 4.02 4.07 4.21 4.70 4.81 4.87 5.51 5.84 6.03 6.08 6.11 6.21 6.22 6.29 6.39 6.69 6.86 7.22 7.26 7.45 7.46 7.64 8.08 8.28 8.37 8.57 8.78 10.44 10.50
At the few wave vectors tested for instability, no mode lies below 0.3i THz.
The zero-point energy is 28.2 meV/atom. The vibrational free energy is -35.5 meV/atom at 300 K and -367.9 at 900 K, with entropies of 4.54 and 7.76 k per atom.

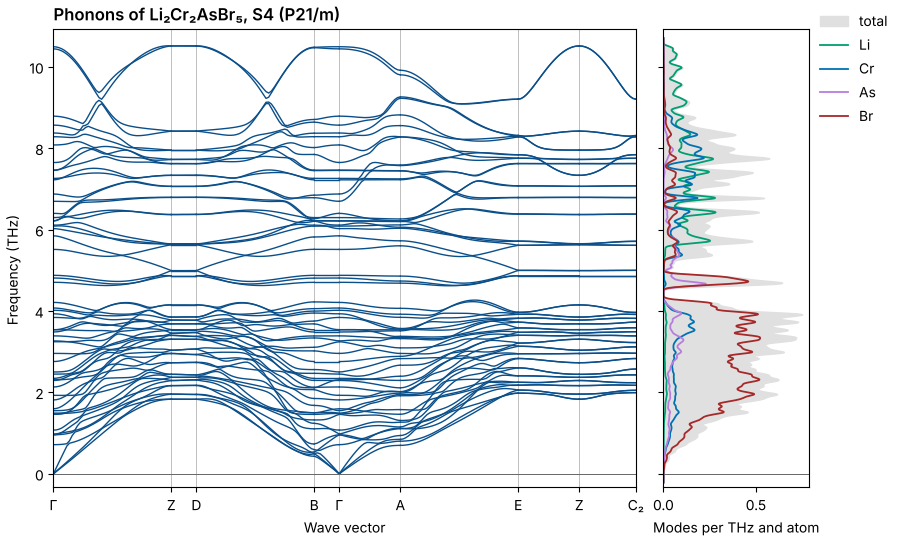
The phonon dispersion of S4, at +0.2 meV/atom, and its density of states by element, from finite displacements in a supercell of 480 atoms in the learned potential, with no splitting of longitudinal and transverse optical modes at Γ. No branch is imaginary. The top tenth of the frequency range, which ends near 10.5 THz, is 95% Li by kinetic energy, and the lowest 15% of the modes are 72% Br and 16% Cr.
